# Photoelasticity: Ti6Sn2PbBr36, polymorph F1

The nominal charges in Ti6Sn2PbBr36 are Ti +4, Sn +4, Pb +4 and Br -1.

## Ordering F1-10 (P1)

It stands for 51% of the polymorph at 300 K. Its modes are its own, so what follows isn't averaged with other orderings.

The modes are from r²SCAN+rVV10, and the response to a field from r²SCAN, in our DFT code.

A strain changes the refractive indices. The photoelastic tensor p is the slope of the inverse of ε∞ against the strain.

The relaxed cell was strained in each of the six ways, in both senses, with the atoms held at their fractional places. The stress in GPa, positive in tension, and the forces in eV/Å are from r²SCAN+rVV10 on a mesh of 4×3×3 k-points. ε∞ is from r²SCAN on a mesh of 3×2×2. That was only the starting mesh: at a gap of 1.95 eV our DFT code was left to choose the final one, which needn't settle ε∞ itself, and a finer start needn't end on a finer mesh. Shears are engineering strains, and tensors are listed as xx, yy, zz, yz, xz and xy. Our DFT code returned:

```
strain xx +1%
stress 0.4705 0.3454 0.3449 -0.0032 -0.0003 0.0011
ε∞ 3.535345 3.451586 3.459096 -0.055905 0.003183 0.006070
Ti1 0.00145 0.00525 -0.00688
Ti2 0.00065 -0.00167 -0.00130
Ti3 -0.00097 0.00524 -0.00056
Ti4 -0.00006 -0.00033 0.00006
Ti5 0.00159 -0.00351 0.00661
Ti6 0.00015 0.00476 -0.00641
Br1 -0.06439 0.07899 -0.00249
Br2 0.07138 -0.00164 -0.07946
Br3 -0.07699 -0.00361 -0.08897
Br4 0.07971 0.00143 0.08849
Br5 -0.07413 0.08667 0.00217
Br6 0.07859 0.00071 0.08850
Br7 -0.07382 -0.08679 -0.00143
Br8 0.05155 0.06271 0.00167
Br9 -0.07505 0.00172 0.08768
Br10 0.07667 -0.08544 -0.00244
Br11 -0.07766 -0.08871 0.00075
Br12 0.06112 0.00184 0.07357
Br13 -0.08088 0.08679 -0.00032
Br14 0.06594 0.00223 -0.07886
Br15 -0.04962 -0.00284 -0.06046
Br16 0.07220 -0.00281 -0.08520
Br17 -0.07333 0.08753 0.00190
Br18 0.07690 -0.00387 -0.08939
Br19 -0.06187 -0.07650 -0.00270
Br20 0.07666 0.08915 0.00230
Br21 -0.04997 0.00339 0.06075
Br22 0.07612 -0.08902 -0.00212
Br23 -0.08077 -0.08908 0.00087
Br24 0.06318 0.00369 0.07691
Br25 -0.07031 0.07921 -0.00147
Br26 0.07936 -0.00019 -0.08766
Br27 -0.07562 -0.00285 -0.08634
Br28 0.07549 -0.00162 0.08820
Br29 -0.07381 0.08606 0.00197
Br30 0.07179 -0.00172 -0.08610
Br31 -0.06499 -0.07592 -0.00175
Br32 0.07660 0.08792 0.00160
Br33 -0.07804 0.00419 0.08857
Br34 0.04804 -0.06234 -0.00273
Br35 -0.07585 -0.08901 0.00052
Br36 0.07347 0.00312 0.08506
Sn1 0.00042 -0.00733 0.00955
Sn2 -0.00083 -0.00625 0.00659
Pb1 -0.00007 0.00038 0.00078

strain xx -1%
stress -0.4720 -0.3543 -0.3548 0.0029 0.0010 0.0019
ε∞ 3.551614 3.486268 3.492399 -0.054343 0.003395 0.006266
Ti1 0.00027 -0.00603 0.00602
Ti2 0.00063 -0.00370 0.00123
Ti3 0.00122 -0.00196 0.00411
Ti4 -0.00177 -0.00058 -0.00019
Ti5 0.00211 0.01140 -0.00822
Ti6 -0.00072 -0.00651 0.00551
Br1 0.06759 -0.08422 0.00112
Br2 -0.07338 0.00107 0.08290
Br3 0.07550 0.00387 0.08843
Br4 -0.07619 -0.00122 -0.08744
Br5 0.07233 -0.08764 -0.00096
Br6 -0.07580 -0.00046 -0.08755
Br7 0.06986 0.08162 0.00176
Br8 -0.05320 -0.06687 -0.00377
Br9 0.07404 -0.00175 -0.08710
Br10 -0.07645 0.08838 0.00166
Br11 0.07570 0.08786 0.00019
Br12 -0.06358 -0.00167 -0.07910
Br13 0.07922 -0.08805 0.00062
Br14 -0.06808 -0.00134 0.08308
Br15 0.05230 0.00292 0.06697
Br16 -0.07176 0.00287 0.08560
Br17 0.07124 -0.08600 -0.00146
Br18 -0.07416 0.00310 0.08664
Br19 0.06414 0.08136 0.00249
Br20 -0.07326 -0.08588 -0.00248
Br21 0.05095 -0.00472 -0.06476
Br22 -0.07443 0.08678 0.00277
Br23 0.07831 0.08696 -0.00062
Br24 -0.06506 -0.00246 -0.08228
Br25 0.07094 -0.08274 0.00037
Br26 -0.07822 -0.00088 0.08812
Br27 0.07407 0.00252 0.08631
Br28 -0.07410 0.00148 -0.08837
Br29 0.07150 -0.08474 -0.00260
Br30 -0.07022 0.00181 0.08563
Br31 0.06542 0.08169 0.00099
Br32 -0.07328 -0.08596 -0.00202
Br33 0.07542 -0.00329 -0.08754
Br34 -0.05022 0.06599 0.00281
Br35 0.07203 0.08686 -0.00150
Br36 -0.07229 -0.00326 -0.08504
Sn1 0.00028 0.00667 -0.00676
Sn2 -0.00070 0.00527 -0.00399
Pb1 0.00181 0.00143 -0.00158

strain yy +1%
stress 0.3410 0.7168 0.0720 -0.0035 0.0009 0.0023
ε∞ 3.528829 3.459253 3.462904 -0.055548 0.003126 0.006298
Ti1 0.19877 -0.00669 -0.00823
Ti2 -0.20413 -0.00228 0.00002
Ti3 0.19506 -0.00701 -0.00309
Ti4 -0.20413 -0.00216 0.00131
Ti5 0.19845 0.01422 0.00677
Ti6 0.19751 -0.00682 -0.00606
Br1 -0.09415 0.15676 -0.00352
Br2 0.01016 0.00304 -0.00456
Br3 -0.01017 0.00296 -0.01783
Br4 0.01271 -0.00302 0.02018
Br5 -0.11160 0.17853 0.00084
Br6 0.01404 -0.00015 0.02118
Br7 -0.11343 -0.18283 0.00053
Br8 0.08143 0.13334 0.00059
Br9 -0.00924 -0.00079 0.01833
Br10 0.11345 -0.17312 0.00092
Br11 -0.10887 -0.17154 0.00058
Br12 0.00621 0.00012 0.00003
Br13 -0.10866 0.16698 -0.00173
Br14 0.01019 0.00462 -0.00623
Br15 -0.00242 0.00352 0.00606
Br16 0.00850 -0.00100 -0.01658
Br17 -0.11308 0.17873 0.00012
Br18 0.01124 -0.00076 -0.01999
Br19 -0.10167 -0.16986 -0.00143
Br20 0.11358 0.17516 -0.00016
Br21 -0.00335 -0.00408 -0.00425
Br22 0.11311 -0.17387 0.00083
Br23 -0.10973 -0.17180 0.00232
Br24 0.00830 0.00099 0.00065
Br25 -0.09685 0.15565 -0.00095
Br26 0.01382 -0.00074 -0.02125
Br27 -0.00942 0.00199 -0.01801
Br28 0.01228 -0.00263 0.02083
Br29 -0.11254 0.17777 -0.00056
Br30 0.00925 -0.00107 -0.01687
Br31 -0.10003 -0.16826 -0.00232
Br32 0.11240 0.17548 0.00019
Br33 -0.00988 -0.00060 0.01641
Br34 0.08206 -0.13328 -0.00003
Br35 -0.10798 -0.16858 0.00045
Br36 0.00929 0.00115 0.01682
Sn1 0.18437 0.01198 0.00912
Sn2 0.18144 0.00862 0.00799
Pb1 -0.16632 0.00133 0.00060

strain yy -1%
stress -0.3589 -0.7564 -0.0623 0.0034 -0.0004 0.0005
ε∞ 3.558140 3.479293 3.488430 -0.054747 0.003366 0.005998
Ti1 -0.21377 0.00715 0.00735
Ti2 0.22198 -0.00296 -0.00028
Ti3 -0.21143 0.01148 0.00700
Ti4 0.21887 0.00144 -0.00157
Ti5 -0.21142 -0.00813 -0.00826
Ti6 -0.21471 0.00622 0.00530
Br1 0.10475 -0.16838 0.00246
Br2 -0.01125 -0.00419 0.00476
Br3 0.00762 -0.00346 0.01415
Br4 -0.00809 0.00376 -0.01607
Br5 0.11758 -0.18704 0.00035
Br6 -0.01026 0.00027 -0.01705
Br7 0.11750 0.18563 -0.00029
Br8 -0.08977 -0.14351 -0.00235
Br9 0.00724 0.00097 -0.01475
Br10 -0.12074 0.18273 -0.00218
Br11 0.11410 0.17704 0.00013
Br12 -0.00812 0.00019 -0.00252
Br13 0.11393 -0.17424 0.00247
Br14 -0.01164 -0.00412 0.00751
Br15 0.00460 -0.00414 -0.00212
Br16 -0.00717 0.00085 0.01394
Br17 0.11888 -0.18447 0.00037
Br18 -0.00734 -0.00030 0.01398
Br19 0.11223 0.18295 0.00116
Br20 -0.11775 -0.17859 0.00029
Br21 0.00401 0.00359 0.00268
Br22 -0.11899 0.17814 -0.00053
Br23 0.11425 0.17594 -0.00246
Br24 -0.00954 0.00045 -0.00271
Br25 0.10440 -0.16519 0.00007
Br26 -0.01158 -0.00004 0.01864
Br27 0.00688 -0.00290 0.01521
Br28 -0.00997 0.00265 -0.01791
Br29 0.11812 -0.18383 0.00002
Br30 -0.00687 0.00110 0.01323
Br31 0.10841 0.18224 0.00168
Br32 -0.11661 -0.18043 -0.00037
Br33 0.00615 0.00195 -0.01211
Br34 -0.09127 0.14283 -0.00034
Br35 0.11158 0.17259 -0.00158
Br36 -0.00718 -0.00107 -0.01380
Sn1 -0.20036 -0.01468 -0.00639
Sn2 -0.19982 -0.01097 -0.00576
Pb1 0.18257 0.00044 -0.00135

strain zz +1%
stress 0.3411 0.0725 0.7165 0.0018 0.0008 0.0023
ε∞ 3.529113 3.455934 3.466291 -0.055671 0.003813 0.006171
Ti1 -0.19544 0.00611 0.01025
Ti2 0.20542 -0.00359 0.00059
Ti3 -0.19559 0.00882 0.00600
Ti4 0.20193 0.00039 0.00133
Ti5 -0.19372 -0.00427 -0.01281
Ti6 -0.19900 0.00434 0.00501
Br1 -0.00994 0.00524 -0.00474
Br2 0.09684 0.00033 -0.15728
Br3 -0.11183 -0.00262 -0.17416
Br4 0.11038 0.00025 0.17263
Br5 -0.00975 0.01751 0.00100
Br6 0.10819 0.00146 0.16779
Br7 -0.01035 -0.01892 -0.00038
Br8 0.00336 -0.00485 -0.00436
Br9 -0.11286 0.00019 0.17274
Br10 0.00852 -0.01583 0.00087
Br11 -0.01196 -0.01936 0.00091
Br12 0.09999 0.00111 0.16867
Br13 -0.01402 0.02138 -0.00361
Br14 0.09497 0.00239 -0.15712
Br15 -0.07978 -0.00231 -0.13152
Br16 0.11284 -0.00158 -0.18078
Br17 -0.00980 0.01762 0.00115
Br18 0.11192 -0.00293 -0.17648
Br19 -0.00701 0.00008 -0.00062
Br20 0.01051 0.01825 -0.00279
Br21 -0.08252 -0.00023 0.13398
Br22 0.00984 -0.01868 0.00302
Br23 -0.01306 -0.02093 0.00317
Br24 0.09917 0.00477 0.16841
Br25 -0.01137 0.00518 -0.00026
Br26 0.10739 -0.00170 -0.16569
Br27 -0.11307 -0.00132 -0.17423
Br28 0.10769 -0.00063 0.16992
Br29 -0.00992 0.01774 -0.00007
Br30 0.11182 -0.00036 -0.17801
Br31 -0.00853 -0.00102 -0.00062
Br32 0.01041 0.01940 -0.00326
Br33 -0.11426 0.00162 0.17463
Br34 0.00318 0.00439 0.00137
Br35 -0.01447 -0.02358 0.00330
Br36 0.11318 0.00253 0.18088
Sn1 -0.18483 -0.00660 -0.00983
Sn2 -0.18276 -0.00964 -0.00800
Pb1 0.16827 -0.00017 -0.00100

strain zz -1%
stress -0.3589 -0.0617 -0.7572 -0.0026 -0.0003 0.0006
ε∞ 3.557854 3.481663 3.485906 -0.054628 0.002787 0.006014
Ti1 0.21370 -0.00704 -0.01279
Ti2 -0.22072 -0.00156 -0.00086
Ti3 0.21234 -0.00592 -0.00305
Ti4 -0.22012 -0.00143 -0.00167
Ti5 0.21387 0.01228 0.01309
Ti6 0.21527 -0.00605 -0.00711
Br1 0.01256 -0.00736 0.00375
Br2 -0.10569 -0.00137 0.16679
Br3 0.11775 0.00274 0.18029
Br4 -0.11397 0.00029 -0.17796
Br5 0.00688 -0.01529 0.00033
Br6 -0.11245 -0.00107 -0.17284
Br7 0.00547 0.01075 0.00060
Br8 -0.00447 0.00329 0.00300
Br9 0.11951 0.00000 -0.17865
Br10 -0.00715 0.01578 -0.00197
Br11 0.00889 0.01524 0.00022
Br12 -0.11077 -0.00097 -0.18269
Br13 0.01128 -0.01978 0.00435
Br14 -0.10445 -0.00170 0.16772
Br15 0.08922 0.00219 0.14418
Br16 -0.12042 0.00169 0.18893
Br17 0.00687 -0.01288 -0.00060
Br18 -0.11671 0.00227 0.18068
Br19 0.00881 0.00147 0.00017
Br20 -0.00617 -0.01192 0.00322
Br21 0.09044 -0.00053 -0.14405
Br22 -0.00723 0.01337 -0.00300
Br23 0.00942 0.01570 -0.00322
Br24 -0.10907 -0.00377 -0.18199
Br25 0.01108 -0.00550 -0.00119
Br26 -0.11321 0.00050 0.17206
Br27 0.11915 0.00077 0.18102
Br28 -0.11374 0.00054 -0.17647
Br29 0.00666 -0.01335 -0.00036
Br30 -0.11824 0.00048 0.18498
Br31 0.00819 0.00368 -0.00024
Br32 -0.00601 -0.01459 0.00342
Br33 0.11908 -0.00040 -0.18017
Br34 -0.00508 -0.00335 -0.00167
Br35 0.00993 0.01849 -0.00464
Br36 -0.11997 -0.00274 -0.18868
Sn1 0.20245 0.00584 0.01466
Sn2 0.19808 0.00917 0.01209
Pb1 -0.18126 0.00206 0.00032

strain yz +2%
stress -0.0054 0.0018 0.0127 0.1240 0.0031 0.0033
ε∞ 3.546015 3.467581 3.474151 -0.043132 0.002911 0.005829
Ti1 -0.00586 -0.00965 0.00758
Ti2 0.00571 -0.00518 -0.00072
Ti3 -0.00346 -0.00453 0.00917
Ti4 0.00375 0.00068 0.00144
Ti5 -0.00584 0.01244 -0.00896
Ti6 -0.00157 -0.00785 0.00774
Br1 0.00570 -0.00819 0.01328
Br2 -0.00605 -0.01285 0.00386
Br3 -0.00138 -0.01917 -0.00786
Br4 -0.00305 0.01924 -0.00053
Br5 -0.00128 0.00345 0.01911
Br6 -0.00030 0.01864 0.00305
Br7 -0.00317 -0.00748 -0.01615
Br8 -0.00341 0.00278 0.00741
Br9 -0.00318 0.02041 0.00586
Br10 -0.00118 0.00025 -0.02046
Br11 0.00318 0.00009 -0.01742
Br12 0.00190 0.01170 0.00558
Br13 0.00583 -0.00447 0.01997
Br14 -0.00421 -0.01556 0.00447
Br15 0.00274 -0.00898 -0.00387
Br16 0.00471 -0.01740 -0.00704
Br17 -0.00421 0.00600 0.01669
Br18 0.00364 -0.01846 -0.00893
Br19 -0.00234 -0.00416 -0.00910
Br20 0.00008 0.00442 0.01844
Br21 0.00151 0.00855 -0.00151
Br22 -0.00057 -0.00086 -0.01946
Br23 0.00468 0.00354 -0.01842
Br24 0.00238 0.01132 0.00893
Br25 0.00418 -0.00148 0.01364
Br26 -0.00086 -0.01948 -0.00264
Br27 -0.00288 -0.02014 -0.00744
Br28 0.00060 0.01933 0.00017
Br29 -0.00164 0.00381 0.01645
Br30 0.00410 -0.01632 -0.00685
Br31 -0.00097 -0.00572 -0.01349
Br32 0.00099 0.00602 0.02018
Br33 -0.00140 0.01925 0.00438
Br34 -0.00159 -0.00039 -0.00881
Br35 0.00038 0.00006 -0.02085
Br36 0.00622 0.01687 0.01047
Sn1 0.00012 0.00693 -0.00696
Sn2 -0.00430 0.00936 -0.01079
Pb1 0.00228 0.00315 0.00036

strain yz -2%
stress 0.0067 0.0156 0.0038 -0.1244 -0.0024 -0.0004
ε∞ 3.542900 3.470761 3.477663 -0.066980 0.003722 0.006509
Ti1 0.00750 0.00941 -0.00903
Ti2 -0.00441 0.00005 0.00064
Ti3 0.00365 0.00803 -0.00583
Ti4 -0.00552 -0.00174 -0.00170
Ti5 0.00943 -0.00527 0.00812
Ti6 0.00109 0.00674 -0.00933
Br1 -0.00394 0.00774 -0.01476
Br2 0.00584 0.01222 -0.00528
Br3 -0.00096 0.01911 0.00248
Br4 0.00770 -0.01892 0.00622
Br5 -0.00110 0.00018 -0.01764
Br6 0.00404 -0.01826 0.00256
Br7 -0.00113 -0.00203 0.01645
Br8 0.00319 -0.00280 -0.00959
Br9 0.00157 -0.02026 -0.00071
Br10 0.00202 -0.00172 0.01957
Br11 -0.00626 -0.00576 0.01831
Br12 -0.00333 -0.01148 -0.00651
Br13 -0.00846 0.00761 -0.01982
Br14 0.00360 0.01675 -0.00499
Br15 -0.00152 0.00905 0.00615
Br16 -0.00402 0.01697 0.00307
Br17 0.00185 -0.00002 -0.01601
Br18 -0.00022 0.01735 0.00161
Br19 0.00368 0.00434 0.00864
Br20 0.00397 0.00360 -0.01830
Br21 -0.00167 -0.00965 0.00126
Br22 0.00287 -0.00591 0.01979
Br23 -0.00830 -0.01031 0.01864
Br24 -0.00303 -0.00993 -0.00959
Br25 -0.00534 0.00297 -0.01501
Br26 0.00302 0.01847 -0.00151
Br27 0.00067 0.01962 0.00281
Br28 0.00177 -0.01939 0.00441
Br29 -0.00103 0.00187 -0.01670
Br30 -0.00228 0.01614 0.00195
Br31 -0.00002 0.00683 0.01292
Br32 0.00319 0.00065 -0.02061
Br33 -0.00186 -0.01791 0.00124
Br34 0.00051 0.00005 0.00865
Br35 -0.00496 -0.00675 0.01985
Br36 -0.00471 -0.01685 -0.00613
Sn1 0.00068 -0.00842 0.01071
Sn2 0.00282 -0.01101 0.01398
Pb1 -0.00063 -0.00137 -0.00099

strain xz +2%
stress -0.0159 0.0046 -0.0279 0.0023 0.6782 0.0084
ε∞ 3.543686 3.468937 3.475779 -0.055272 0.006115 0.010530
Ti1 0.00113 0.00492 -0.40263
Ti2 -0.01857 -0.01486 0.41234
Ti3 0.00929 0.00924 -0.40500
Ti4 -0.01843 -0.01410 0.41624
Ti5 0.03046 0.00387 -0.40551
Ti6 0.00542 0.00592 -0.40213
Br1 -0.00326 -0.00025 -0.03030
Br2 -0.17491 -0.00777 0.21905
Br3 -0.15189 0.00273 -0.21029
Br4 0.14877 -0.00440 0.20330
Br5 0.00395 -0.00534 -0.00693
Br6 0.14961 -0.00335 0.20479
Br7 -0.00804 -0.00690 -0.00855
Br8 0.00649 0.00188 0.01897
Br9 0.16563 0.00180 -0.22794
Br10 -0.00752 0.00348 0.00661
Br11 -0.00370 -0.00235 -0.00857
Br12 0.15045 -0.00193 0.19520
Br13 -0.00133 0.00588 -0.01006
Br14 -0.17299 -0.00636 0.22016
Br15 -0.12980 0.01210 -0.16714
Br16 -0.15745 0.00129 0.22380
Br17 0.00381 -0.00350 -0.00900
Br18 -0.16016 -0.00023 0.22274
Br19 -0.00644 -0.00471 -0.02918
Br20 0.01164 0.01016 0.00897
Br21 0.14673 0.01046 -0.18842
Br22 -0.00662 0.00325 0.00899
Br23 -0.00197 -0.00060 -0.01043
Br24 0.15545 -0.00156 0.19745
Br25 -0.00196 0.00290 -0.02987
Br26 -0.16169 -0.00209 0.22327
Br27 -0.14787 0.00205 -0.20856
Br28 0.14874 -0.00301 0.20412
Br29 0.00564 -0.00377 -0.00886
Br30 -0.15697 -0.00013 0.22068
Br31 -0.00593 -0.00121 -0.02664
Br32 0.01065 0.00809 0.00609
Br33 0.16427 0.00254 -0.22538
Br34 -0.00673 0.00460 0.01950
Br35 -0.00343 -0.00515 -0.00989
Br36 0.14500 0.00291 0.20664
Sn1 0.03096 0.00783 -0.36980
Sn2 0.02765 0.00620 -0.37223
Pb1 -0.01406 -0.02055 0.33438

strain xz -2%
stress -0.0132 0.0019 -0.0300 -0.0032 -0.6774 -0.0055
ε∞ 3.546135 3.470456 3.475990 -0.055225 0.000475 0.001839
Ti1 0.02878 -0.00580 0.40172
Ti2 -0.00867 0.00960 -0.41221
Ti3 0.01944 -0.00615 0.40838
Ti4 -0.01176 0.01315 -0.41678
Ti5 0.00160 0.00400 0.40397
Ti6 0.02254 -0.00783 0.40159
Br1 0.00584 -0.00178 0.02917
Br2 0.15788 0.00732 -0.19665
Br3 0.16391 -0.00159 0.22755
Br4 -0.15924 0.00405 -0.22039
Br5 -0.00696 0.00787 0.00838
Br6 -0.16073 0.00290 -0.22141
Br7 0.00302 -0.00186 0.00898
Br8 -0.00753 -0.00321 -0.02089
Br9 -0.15297 -0.00199 0.21083
Br10 0.00888 -0.00397 -0.00734
Br11 0.00045 -0.00217 0.00955
Br12 -0.16651 0.00220 -0.21954
Br13 -0.00136 -0.00347 0.01030
Br14 0.15631 0.00707 -0.19713
Br15 0.14449 -0.01171 0.19017
Br16 0.14507 -0.00084 -0.20559
Br17 -0.00725 0.00876 0.00958
Br18 0.14981 0.00012 -0.20742
Br19 0.00823 0.00620 0.02897
Br20 -0.00694 -0.00325 -0.00905
Br21 -0.13361 -0.01156 0.16730
Br22 0.00971 -0.00910 -0.00845
Br23 -0.00162 -0.00530 0.01065
Br24 -0.17069 0.00228 -0.22189
Br25 0.00195 -0.00288 0.02883
Br26 0.14855 0.00140 -0.20520
Br27 0.16001 -0.00202 0.22613
Br28 -0.16099 0.00246 -0.22220
Br29 -0.00909 0.00874 0.00839
Br30 0.14590 0.00025 -0.20338
Br31 0.00591 0.00379 0.02614
Br32 -0.00617 -0.00277 -0.00661
Br33 -0.15302 -0.00229 0.20842
Br34 0.00534 -0.00367 -0.01979
Br35 -0.00175 -0.00057 0.00894
Br36 -0.15675 -0.00316 -0.22454
Sn1 -0.00024 -0.00872 0.37257
Sn2 0.00012 -0.00680 0.37515
Pb1 -0.00990 0.02228 -0.33522

strain xy +2%
stress -0.0153 -0.0266 0.0045 0.0017 0.0073 0.6799
ε∞ 3.543262 3.468813 3.475585 -0.055424 0.007591 0.008747
Ti1 -0.00504 0.40351 -0.01663
Ti2 0.01826 -0.41495 0.02194
Ti3 -0.00304 0.40456 -0.01264
Ti4 0.01859 -0.41340 0.02055
Ti5 -0.02694 0.40710 -0.01281
Ti6 -0.00607 0.40309 -0.01199
Br1 0.17410 -0.21993 0.00805
Br2 -0.00207 0.03024 -0.00311
Br3 -0.01330 -0.00925 -0.01169
Br4 0.00631 0.00918 0.00204
Br5 0.15840 -0.22372 0.00260
Br6 0.00589 0.01023 0.00503
Br7 -0.14361 -0.20684 0.00144
Br8 0.13296 0.17158 -0.01484
Br9 0.00696 -0.00653 -0.00561
Br10 -0.16414 0.22827 -0.00466
Br11 -0.14823 -0.20496 0.00589
Br12 0.00598 0.02628 0.00239
Br13 0.16138 -0.22289 0.00566
Br14 0.00262 0.02846 -0.00001
Br15 -0.00642 -0.01950 -0.00144
Br16 -0.00686 0.00798 0.00791
Br17 0.15953 -0.22245 0.00039
Br18 -0.00738 0.00869 0.00605
Br19 -0.15533 -0.19861 0.00237
Br20 0.15045 0.20934 -0.00526
Br21 0.00780 -0.01984 -0.00420
Br22 -0.16634 0.22406 -0.00339
Br23 -0.14820 -0.20453 0.00624
Br24 0.00769 0.02962 0.00472
Br25 0.17300 -0.22046 0.00597
Br26 0.00007 0.00948 -0.00162
Br27 -0.01120 -0.00686 -0.00921
Br28 0.00082 0.00963 0.00505
Br29 0.15601 -0.22162 0.00246
Br30 -0.00430 0.00873 0.00385
Br31 -0.15516 -0.19762 0.00303
Br32 0.14872 0.20938 -0.00449
Br33 0.00922 -0.00885 -0.00528
Br34 -0.14795 0.19097 -0.01187
Br35 -0.15115 -0.20433 0.00442
Br36 0.00943 0.00913 0.00872
Sn1 -0.02951 0.37193 -0.00994
Sn2 -0.02908 0.37311 -0.01276
Pb1 0.01710 -0.33743 0.02666

strain xy -2%
stress -0.0139 -0.0303 0.0010 -0.0020 -0.0067 -0.6768
ε∞ 3.546421 3.469148 3.477496 -0.054933 -0.000931 0.003563
Ti1 -0.02204 -0.40456 0.01576
Ti2 0.01153 0.40937 -0.02207
Ti3 -0.02470 -0.40106 0.01646
Ti4 0.00783 0.41261 -0.02076
Ti5 0.00218 -0.39896 0.01127
Ti6 -0.02296 -0.40492 0.01122
Br1 -0.15652 0.19596 -0.00925
Br2 0.00061 -0.03108 0.00288
Br3 0.01057 0.00943 0.00759
Br4 -0.00155 -0.00898 0.00267
Br5 -0.14753 0.20487 -0.00172
Br6 -0.00178 -0.00998 -0.00032
Br7 0.15239 0.21940 -0.00136
Br8 -0.14683 -0.19261 0.01256
Br9 -0.00924 0.00652 0.00953
Br10 0.15030 -0.20732 0.00392
Br11 0.16006 0.22185 -0.00439
Br12 -0.00790 -0.02631 -0.00463
Br13 -0.14854 0.20360 -0.00536
Br14 -0.00416 -0.02763 0.00113
Br15 0.00839 0.01936 0.00506
Br16 0.00848 -0.00823 -0.01099
Br17 -0.14877 0.20606 0.00007
Br18 0.01122 -0.00960 -0.01245
Br19 0.17125 0.22243 -0.00250
Br20 -0.16057 -0.22365 0.00460
Br21 -0.00748 0.01884 0.00295
Br22 0.15446 -0.20825 0.00430
Br23 0.15994 0.22057 -0.00578
Br24 -0.00911 -0.02836 -0.00678
Br25 -0.15736 0.19840 -0.00714
Br26 0.00218 -0.01055 -0.00161
Br27 0.00850 0.00653 0.00581
Br28 0.00181 -0.00965 -0.00162
Br29 -0.14533 0.20508 -0.00327
Br30 0.00726 -0.00887 -0.00807
Br31 0.16912 0.22262 -0.00371
Br32 -0.15886 -0.22508 0.00377
Br33 -0.01314 0.00992 0.00998
Br34 0.13357 -0.17056 0.01181
Br35 0.16091 0.21994 -0.00502
Br36 -0.00728 -0.00934 -0.00519
Sn1 0.00041 -0.37283 0.01297
Sn2 -0.00177 -0.37462 0.01520
Pb1 0.01044 0.33964 -0.02752
```

For the strain xx, ε∞ xx has the slope (3.535345 − 3.551614)/0.02 = -0.8134. The slope of the inverse is −ε∞⁻¹ (slope) ε∞⁻¹. Here and for the indices, ε∞ is the unstrained one of the permittivity's run, from a mesh of 3×2×2, whose xx, yy, zz, yz, xz and xy are 3.5456, 3.4690, 3.4754, -0.0552, 0.0032, 0.0062. With the light's pairs xx, yy, zz, yz, xz and xy as rows and the strains as columns, and averaged over the symmetry, p with the atoms held is:

```
 0.065   0.117   0.114  -0.006   0.005   0.006
 0.144   0.083   0.107   0.005   0.003   0.001
 0.138   0.106   0.081   0.006   0.000   0.004
 0.011   0.006   0.007  -0.049   0.000   0.001
 0.001   0.001  -0.004   0.002  -0.012  -0.017
 0.000  -0.002  -0.001   0.001  -0.018  -0.011
```

The strain's forces shift the atoms by the inverse of the force constants times those forces, and the Raman tensors turn the shifts into a further change of ε∞, 4π/V times their product. That adds:

```
 0.331   0.209   0.209  -0.004  -0.002  -0.002
 0.194   0.339   0.146  -0.001  -0.002   0.005
 0.198   0.148   0.345  -0.002   0.008   0.000
 0.000  -0.014  -0.012   0.054   0.004   0.003
 0.002   0.003   0.003   0.002   0.099   0.009
 0.004   0.004   0.006   0.001   0.009   0.099
```

So the whole tensor is:

```
 0.396   0.326   0.324  -0.011   0.003   0.005
 0.339   0.422   0.253   0.004   0.002   0.005
 0.336   0.254   0.426   0.004   0.008   0.004
 0.011  -0.007  -0.005   0.005   0.004   0.004
 0.002   0.004  -0.001   0.004   0.087  -0.008
 0.004   0.002   0.005   0.003  -0.009   0.088
```

The strain xx was repeated from a mesh of 4×3×3, which returned these values of ε∞ for its two senses:

```
3.536841 3.450805 3.458260 -0.055757 0.002933 0.005922
3.553009 3.485398 3.491538 -0.054246 0.003166 0.006061
```

Its largest entry is p₃₃ = 0.426. The tests of the frequencies move the ions' part by up to 0.0005, and the Raman tensors' error by up to 0.0037. That repeat moves its column by up to 0.0004. In quadrature, and rounded up, that is ±0.004. The cutoff and the size of the strains weren't tested.

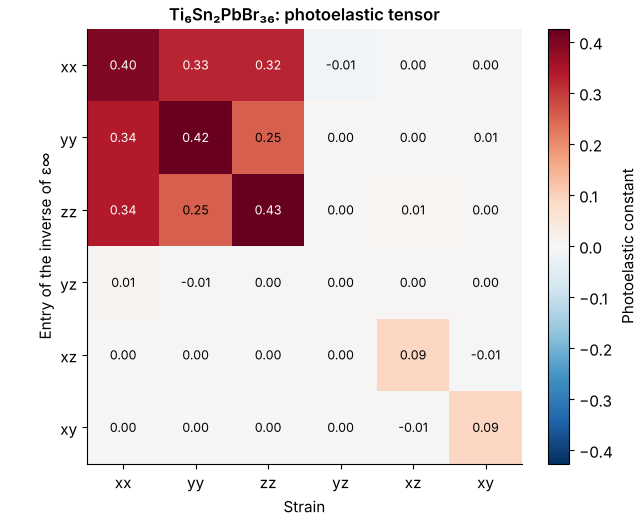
The photoelastic constants of ordering F1-10 (P1), with the atoms free: the change of each entry of the inverse of ε∞ for each strain.

The same stresses and forces give the elastic constants in GPa, with the atoms free:

```
15.2   5.7   5.7  -0.5   0.0   0.1
 5.7  15.3   3.3  -0.2   0.0   0.1
 5.7   3.3  15.3  -0.1   0.1   0.0
-0.5  -0.2  -0.1   4.7   0.1   0.1
 0.0   0.0   0.1   0.1   6.6  -0.4
 0.1   0.1   0.0   0.1  -0.4   6.6
```

Their inverse gives the strains for a pressure of 1 GPa as -3.3076, -4.3693, -4.3696, -0.6272, 0.1135, 0.1336%. Through p, ε∞ then changes by 0.52045, 0.49039 and 0.49345 along x, y and z, and over 2n that is 0.13820, 0.13165 and 0.13235 in the index for each GPa.

Sound bends light in proportion to n⁶p²/ρv³. The density ρ is 3873 kg/m³, and the speed v of a compression along each axis, taken as √(C/ρ) with that axis's own constant, is 1980, 1988 and 1987 m/s. With the light's polarisation as rows and the sound's direction as columns, the figures in 10⁻¹⁵ s³/kg are:

```
232.76  155.46  153.66
159.47  244.38   88.29
158.12   88.79  250.99
```

That leaves out the coupling to shear waves along an axis of low symmetry.

The error bars are numerical, and rounded up. They leave out the functional's own error, which is usually the larger, and all effects of temperature.

These are this log's own runs. The modes and the unstrained crystal's tensors are from those of the earlier logs, whose wall times name their builds.

```
Our DFT code, r²SCAN+rVV10, the stress and forces of a strained cell: 45 atoms (P1 at rest), 4×3×3 k-points, 500 eV, 38 s (median of 12 runs) on one NVIDIA H100 GPU
Our DFT code, r²SCAN, ε∞ of a strained cell: 45 atoms (P1 at rest), 3×2×2 k-points, 500 eV, 5.9 min (median of 12 runs) on one NVIDIA H100 GPU; the unmoved cell's ε∞ took 7 s, but in a newer build
Our DFT code, r²SCAN, ε∞ of a strained cell, from a finer mesh: 45 atoms (P1 at rest), 4×3×3 k-points, 500 eV, 8.2 min (median of 2 runs) on one NVIDIA H100 GPU
```
